# Fermi surface and conduction: NaInAgHgO2, polymorph F1

The bands are VASP's, in r²SCAN, with a Hubbard U where the polymorph has one.

The nominal charges in NaInAgHgO2 are Na +1, In +1, Ag +1, Hg +1 and O -2.

## Fermi surface and conduction of NaInAgHgO2 (F1)

The values are those of state F1-1, which stands for 70% of the polymorph at 300 K. The other orderings are left out.

The cell, in Å, is the one relaxed in r²SCAN+rVV10, with 36 atoms. Tensors are in its Cartesian frame.

```
    0.0000    -3.2317     0.0000
   -8.3964     1.6158     0.0001
   -2.1571     1.6158   -20.5143
```

The density was found in r²SCAN without spin polarisation or U, in VASP, with plane waves to 500 eV on a 10×4×2 mesh. The levels were then calculated on a 22×8×4 mesh, at 356 distinct points, and BoltzTraP2's Fourier series carried them to a 165×63×25 one. All that took 6640 s on 60 CPUs (AMD EPYC). These are the levels of the 7 bands that come nearest to the Fermi level, in eV from VASP's value of it, at the 120 points where one is nearest.

| k | Band 211 | Band 212 | Band 213 | Band 214 | Band 215 | Band 216 | Band 217 |
| --- | --- | --- | --- | --- | --- | --- | --- |
| (−0.136, 0.25, 0.25) | −1.989 | −1.534 | −0.751 | −0.001 | 0.702 | 1.398 | 1.663 |
| (−0.136, 0.25, 0.5) | −1.988 | −1.538 | −0.771 | −0.002 | 0.705 | 1.446 | 1.738 |
| (0.455, 0.125, 0) | −0.778 | −0.517 | 0.003 | 0.375 | 0.605 | 0.916 | 1.223 |
| (−0.409, 0.25, 0) | −0.969 | −0.283 | 0.003 | 0.103 | 0.471 | 0.794 | 1.573 |
| (−0.136, 0.25, 0) | −1.994 | −1.534 | −0.742 | −0.003 | 0.700 | 1.373 | 1.670 |
| (0.455, 0.125, 0.25) | −0.779 | −0.517 | 0.003 | 0.375 | 0.605 | 0.915 | 1.224 |
| (−0.409, 0.25, 0.25) | −0.969 | −0.283 | 0.003 | 0.103 | 0.471 | 0.794 | 1.573 |
| (0.409, −0.25, 0.25) | −0.968 | −0.283 | 0.003 | 0.102 | 0.471 | 0.794 | 1.573 |
| (−0.455, −0.125, 0.25) | −0.777 | −0.518 | 0.003 | 0.375 | 0.606 | 0.916 | 1.223 |
| (0.455, 0.125, 0.5) | −0.778 | −0.517 | 0.003 | 0.375 | 0.605 | 0.915 | 1.224 |
| (−0.409, 0.25, 0.5) | −0.968 | −0.283 | 0.003 | 0.103 | 0.471 | 0.794 | 1.573 |
| (0.136, −0.25, 0.25) | −1.992 | −1.537 | −0.762 | −0.004 | 0.703 | 1.419 | 1.727 |
| (0.227, 0.375, 0.25) | −1.292 | −0.407 | 0.011 | 0.506 | 0.733 | 0.808 | 1.935 |
| (0.227, 0.375, 0.5) | −1.292 | −0.407 | 0.011 | 0.506 | 0.734 | 0.807 | 1.935 |
| (−0.227, −0.375, 0.25) | −1.292 | −0.407 | 0.012 | 0.507 | 0.737 | 0.810 | 1.935 |
| (0.227, 0.375, 0) | −1.292 | −0.407 | 0.013 | 0.506 | 0.736 | 0.811 | 1.935 |
| (0.045, 0.375, 0) | −1.943 | −1.501 | −0.820 | −0.465 | −0.015 | 0.280 | 0.596 |
| (−0.045, −0.375, 0.25) | −1.942 | −1.503 | −0.828 | −0.471 | −0.015 | 0.280 | 0.598 |
| (0.045, 0.375, 0.25) | −1.942 | −1.500 | −0.824 | −0.468 | −0.017 | 0.277 | 0.597 |
| (0.045, 0.5, 0) | −1.910 | −1.274 | −0.898 | −0.549 | −0.194 | −0.018 | 0.733 |
| (0.045, 0.375, 0.5) | −1.941 | −1.502 | −0.832 | −0.474 | −0.018 | 0.278 | 0.599 |
| (0.318, 0.25, 0) | −0.865 | 0.021 | 0.694 | 0.923 | 1.193 | 1.477 | 1.679 |
| (0.318, 0.25, 0.25) | −0.861 | 0.021 | 0.693 | 0.923 | 1.193 | 1.475 | 1.679 |
| (0.318, 0.25, 0.5) | −0.862 | 0.021 | 0.694 | 0.924 | 1.193 | 1.475 | 1.678 |
| (−0.318, −0.25, 0.25) | −0.866 | 0.022 | 0.694 | 0.923 | 1.193 | 1.477 | 1.679 |
| (0.045, 0.5, 0.25) | −1.911 | −1.272 | −0.898 | −0.551 | −0.199 | −0.023 | 0.734 |
| (0, 0.375, 0.25) | −1.896 | −1.643 | −0.877 | −0.437 | 0.024 | 0.308 | 0.527 |
| (0.409, 0.5, 0) | −0.533 | −0.266 | 0.025 | 0.295 | 0.817 | 1.124 | 1.495 |
| (0.409, 0.5, 0.25) | −0.533 | −0.266 | 0.025 | 0.294 | 0.817 | 1.123 | 1.495 |
| (−0.409, 0.5, 0.25) | −0.533 | −0.266 | 0.025 | 0.294 | 0.816 | 1.123 | 1.495 |
| (−0.045, 0.5, 0.25) | −1.912 | −1.272 | −0.896 | −0.551 | −0.194 | −0.025 | 0.733 |
| (0, 0.375, 0.5) | −1.896 | −1.646 | −0.892 | −0.441 | 0.025 | 0.309 | 0.529 |
| (0.409, 0.5, 0.5) | −0.533 | −0.266 | 0.025 | 0.293 | 0.816 | 1.123 | 1.494 |
| (0, 0.375, 0) | −1.896 | −1.642 | −0.873 | −0.435 | 0.026 | 0.308 | 0.526 |
| (0, −0.375, 0.25) | −1.896 | −1.645 | −0.888 | −0.439 | 0.026 | 0.309 | 0.529 |
| (−0.364, 0.125, 0.25) | −1.160 | −0.028 | 0.325 | 0.637 | 0.835 | 1.235 | 1.617 |
| (−0.364, 0.125, 0) | −1.159 | −0.029 | 0.326 | 0.637 | 0.835 | 1.235 | 1.617 |
| (0.273, −0.125, 0.25) | −1.794 | −0.544 | 0.029 | 0.564 | 1.702 | 2.281 | 2.587 |
| (0.364, −0.125, 0.25) | −1.159 | −0.029 | 0.325 | 0.637 | 0.834 | 1.235 | 1.617 |
| (−0.364, 0.125, 0.5) | −1.159 | −0.029 | 0.325 | 0.637 | 0.835 | 1.235 | 1.617 |
| (0.5, −0.125, 0.25) | −0.934 | −0.644 | −0.232 | 0.030 | 0.344 | 0.981 | 1.284 |
| (0.5, 0.125, 0.5) | −0.933 | −0.644 | −0.232 | 0.030 | 0.344 | 0.980 | 1.284 |
| (−0.273, 0.125, 0.5) | −1.795 | −0.544 | 0.030 | 0.565 | 1.702 | 2.281 | 2.587 |
| (0.5, 0.125, 0) | −0.934 | −0.644 | −0.232 | 0.031 | 0.344 | 0.980 | 1.284 |
| (0.5, 0.375, 0) | −0.934 | −0.644 | −0.233 | 0.031 | 0.344 | 0.981 | 1.285 |
| (−0.455, 0.375, 0) | −0.917 | −0.622 | −0.457 | 0.031 | 0.413 | 0.866 | 1.381 |
| (0.5, 0.125, 0.25) | −0.933 | −0.644 | −0.233 | 0.031 | 0.343 | 0.980 | 1.284 |
| (0.5, 0.375, 0.25) | −0.933 | −0.645 | −0.233 | 0.031 | 0.344 | 0.981 | 1.284 |
| (−0.455, 0.375, 0.25) | −0.917 | −0.622 | −0.457 | 0.031 | 0.413 | 0.866 | 1.381 |
| (0.455, −0.375, 0.25) | −0.917 | −0.623 | −0.457 | 0.031 | 0.414 | 0.866 | 1.381 |
| (0.5, −0.375, 0.25) | −0.934 | −0.644 | −0.233 | 0.031 | 0.345 | 0.981 | 1.285 |
| (0.5, 0.375, 0.5) | −0.934 | −0.645 | −0.233 | 0.031 | 0.344 | 0.981 | 1.284 |
| (−0.455, 0.375, 0.5) | −0.917 | −0.622 | −0.457 | 0.031 | 0.414 | 0.866 | 1.380 |
| (0.045, 0.5, 0.5) | −1.913 | −1.271 | −0.896 | −0.553 | −0.199 | −0.031 | 0.735 |
| (−0.273, 0.125, 0) | −1.797 | −0.542 | 0.032 | 0.565 | 1.700 | 2.280 | 2.587 |
| (0.091, 0.5, 0) | −1.875 | −1.186 | −0.735 | −0.402 | −0.032 | 0.155 | 0.872 |
| (−0.273, 0.125, 0.25) | −1.798 | −0.542 | 0.032 | 0.565 | 1.700 | 2.280 | 2.587 |
| (−0.091, 0.5, 0.25) | −1.878 | −1.185 | −0.733 | −0.404 | −0.033 | 0.150 | 0.872 |
| (0.227, 0.25, 0.25) | −1.478 | −0.804 | 0.035 | 0.615 | 0.987 | 1.413 | 1.589 |
| (0.227, 0.25, 0.5) | −1.477 | −0.806 | 0.036 | 0.615 | 0.987 | 1.413 | 1.588 |
| (0.227, 0.25, 0) | −1.486 | −0.804 | 0.038 | 0.617 | 0.990 | 1.413 | 1.588 |
| (0.091, 0.5, 0.25) | −1.877 | −1.186 | −0.736 | −0.405 | −0.038 | 0.151 | 0.873 |
| (−0.227, −0.25, 0.25) | −1.484 | −0.805 | 0.039 | 0.617 | 0.990 | 1.412 | 1.588 |
| (0.091, 0.5, 0.5) | −1.880 | −1.185 | −0.735 | −0.407 | −0.039 | 0.147 | 0.873 |
| (0.091, 0.375, 0.5) | −1.949 | −1.286 | −0.699 | −0.390 | 0.040 | 0.297 | 0.805 |
| (0.091, 0.25, 0) | −1.964 | −1.757 | −0.800 | 0.041 | 0.331 | 0.590 | 1.047 |
| (0.091, 0.25, 0.25) | −1.960 | −1.758 | −0.816 | 0.041 | 0.332 | 0.590 | 1.062 |
| (0.091, 0.375, 0.25) | −1.951 | −1.284 | −0.696 | −0.387 | 0.041 | 0.297 | 0.804 |
| (−0.091, −0.25, 0.25) | −1.974 | −1.761 | −0.814 | 0.041 | 0.331 | 0.590 | 1.057 |
| (0.091, 0.25, 0.5) | −1.970 | −1.762 | −0.830 | 0.041 | 0.332 | 0.590 | 1.071 |
| (−0.364, 0.25, 0) | −1.134 | −0.042 | 0.322 | 0.651 | 0.828 | 1.251 | 1.600 |
| (−0.364, 0.25, 0.25) | −1.134 | −0.042 | 0.322 | 0.651 | 0.828 | 1.251 | 1.600 |
| (−0.091, −0.375, 0.25) | −1.952 | −1.287 | −0.698 | −0.386 | 0.043 | 0.300 | 0.804 |
| (0.364, −0.25, 0.25) | −1.133 | −0.043 | 0.322 | 0.651 | 0.828 | 1.251 | 1.600 |
| (−0.136, −0.125, 0.25) | −1.993 | −1.558 | −0.739 | 0.043 | 0.669 | 1.355 | 1.645 |
| (0.136, 0.125, 0.5) | −1.986 | −1.561 | −0.759 | 0.043 | 0.672 | 1.388 | 1.717 |
| (−0.364, 0.25, 0.5) | −1.133 | −0.043 | 0.322 | 0.651 | 0.828 | 1.251 | 1.600 |
| (0.136, 0.125, 0) | −1.988 | −1.556 | −0.732 | 0.044 | 0.668 | 1.347 | 1.610 |
| (0.091, 0.375, 0) | −1.954 | −1.285 | −0.695 | −0.382 | 0.045 | 0.300 | 0.803 |
| (0.136, 0.125, 0.25) | −1.983 | −1.559 | −0.752 | 0.045 | 0.672 | 1.385 | 1.659 |
| (0.182, 0, 0) | −2.038 | −1.142 | −0.562 | −0.047 | 1.161 | 1.800 | 2.281 |
| (−0.182, 0, 0.25) | −2.040 | −1.142 | −0.564 | −0.048 | 1.162 | 1.811 | 2.287 |
| (−0.409, 0.125, 0) | −0.923 | −0.322 | 0.049 | 0.084 | 0.507 | 0.821 | 1.508 |
| (0.182, 0, 0.25) | −2.026 | −1.146 | −0.575 | −0.049 | 1.170 | 1.884 | 2.263 |
| (−0.409, 0.125, 0.25) | −0.923 | −0.322 | 0.049 | 0.084 | 0.508 | 0.821 | 1.508 |
| (0.409, −0.125, 0.25) | −0.922 | −0.322 | 0.049 | 0.084 | 0.507 | 0.821 | 1.508 |
| (0.182, 0, 0.5) | −2.025 | −1.146 | −0.576 | −0.049 | 1.171 | 1.900 | 2.283 |
| (−0.409, 0.125, 0.5) | −0.923 | −0.322 | 0.049 | 0.084 | 0.508 | 0.821 | 1.508 |
| (−0.409, 0.375, 0) | −0.765 | −0.349 | −0.054 | 0.232 | 0.652 | 0.941 | 1.353 |
| (−0.409, 0.375, 0.25) | −0.765 | −0.349 | −0.054 | 0.231 | 0.652 | 0.940 | 1.353 |
| (0.409, −0.375, 0.25) | −0.765 | −0.349 | −0.054 | 0.231 | 0.653 | 0.940 | 1.353 |
| (−0.409, 0.375, 0.5) | −0.765 | −0.349 | −0.054 | 0.231 | 0.653 | 0.940 | 1.353 |
| (−0.455, 0.125, 0) | −0.928 | −0.571 | −0.460 | −0.069 | 0.341 | 0.770 | 1.513 |
| (−0.091, 0.375, 0) | −1.985 | −1.653 | −0.756 | −0.069 | 0.380 | 0.459 | 0.875 |
| (−0.455, 0.125, 0.25) | −0.928 | −0.570 | −0.460 | −0.069 | 0.340 | 0.770 | 1.513 |
| (0.455, −0.125, 0.25) | −0.928 | −0.571 | −0.459 | −0.069 | 0.341 | 0.770 | 1.513 |
| (−0.455, 0.125, 0.5) | −0.928 | −0.571 | −0.460 | −0.069 | 0.340 | 0.770 | 1.513 |
| (−0.091, 0.375, 0.25) | −1.972 | −1.652 | −0.760 | −0.070 | 0.380 | 0.459 | 0.877 |
| (−0.273, 0.25, 0.5) | −1.617 | −0.685 | 0.070 | 0.764 | 1.606 | 2.131 | 2.630 |
| (0.091, −0.375, 0.25) | −1.986 | −1.658 | −0.772 | −0.071 | 0.379 | 0.460 | 0.881 |
| (0.273, −0.25, 0.25) | −1.619 | −0.684 | 0.071 | 0.765 | 1.605 | 2.130 | 2.628 |
| (−0.091, 0.375, 0.5) | −1.972 | −1.656 | −0.776 | −0.072 | 0.379 | 0.460 | 0.883 |
| (0.273, 0.375, 0) | −1.037 | −0.074 | 0.338 | 0.832 | 1.115 | 1.178 | 1.769 |
| (−0.273, 0.25, 0.25) | −1.619 | −0.684 | 0.074 | 0.765 | 1.605 | 2.129 | 2.619 |
| (0.273, 0.375, 0.25) | −1.035 | −0.074 | 0.338 | 0.832 | 1.112 | 1.178 | 1.770 |
| (−0.273, −0.375, 0.25) | −1.037 | −0.074 | 0.338 | 0.832 | 1.114 | 1.179 | 1.769 |
| (0.273, 0.375, 0.5) | −1.035 | −0.074 | 0.338 | 0.831 | 1.111 | 1.178 | 1.770 |
| (0.227, 0.5, 0.5) | −1.470 | −0.709 | 0.074 | 0.523 | 0.912 | 1.305 | 1.653 |
| (−0.273, 0.25, 0) | −1.622 | −0.683 | 0.075 | 0.765 | 1.605 | 2.129 | 2.617 |
| (0.227, 0.5, 0.25) | −1.469 | −0.710 | 0.075 | 0.523 | 0.913 | 1.305 | 1.653 |
| (0, 0.5, 0) | −1.896 | −1.305 | −0.954 | −0.603 | −0.248 | −0.076 | 0.684 |
| (−0.227, 0.5, 0.25) | −1.478 | −0.708 | 0.076 | 0.525 | 0.916 | 1.305 | 1.653 |
| (0.227, 0.5, 0) | −1.477 | −0.708 | 0.078 | 0.525 | 0.916 | 1.305 | 1.653 |
| (0.409, 0, 0) | −0.711 | −0.316 | −0.081 | 0.264 | 0.724 | 0.974 | 1.346 |
| (0.409, 0, 0.25) | −0.711 | −0.316 | −0.081 | 0.264 | 0.724 | 0.974 | 1.346 |
| (−0.409, 0, 0.25) | −0.711 | −0.316 | −0.081 | 0.264 | 0.724 | 0.975 | 1.346 |
| (0.045, 0.25, 0.25) | −1.956 | −1.878 | −0.970 | −0.081 | 0.178 | 0.602 | 1.015 |
| (0.409, 0, 0.5) | −0.712 | −0.316 | −0.081 | 0.265 | 0.724 | 0.975 | 1.346 |
| (0.045, 0.25, 0.5) | −1.957 | −1.886 | −0.996 | −0.081 | 0.179 | 0.601 | 1.048 |
| (0, 0.5, 0.25) | −1.896 | −1.304 | −0.953 | −0.605 | −0.250 | −0.083 | 0.685 |

For the density VASP printed:

```
       N       E                     dE             d eps       ncg     rms          rms(c)
DAV:   1    -0.683165479077E+03   -0.68317E+03   -0.16706E+01 38925   0.381E+01    0.134E+01
DAV:   2    -0.682287221861E+03    0.87826E+00   -0.17823E+01 44220   0.335E+01    0.139E+01
DAV:   3    -0.681834948567E+03    0.45227E+00   -0.31031E+00 43500   0.127E+01    0.427E+00
DAV:   4    -0.681852915896E+03   -0.17967E-01   -0.32342E-01 44490   0.433E+00    0.317E+00
DAV:   5    -0.681840355137E+03    0.12561E-01   -0.63476E-02 44400   0.301E+00    0.123E+00
DAV:   6    -0.681835886200E+03    0.44689E-02   -0.33282E-02 44685   0.230E+00    0.452E-01
DAV:   7    -0.681836485271E+03   -0.59907E-03   -0.19692E-02 42975   0.101E+00    0.278E-01
DAV:   8    -0.681836601175E+03   -0.11590E-03   -0.20518E-03 33600   0.380E-01    0.285E-01
DAV:   9    -0.681836602786E+03   -0.16109E-05   -0.20085E-04 20205   0.163E-01    0.275E-01
DAV:  10    -0.681836417728E+03    0.18506E-03   -0.10471E-03 30615   0.535E-01    0.975E-02
DAV:  11    -0.681836403057E+03    0.14671E-04   -0.14323E-04 15795   0.260E-01    0.651E-02
DAV:  12    -0.681836371846E+03    0.31210E-04   -0.76100E-05 15225   0.205E-01    0.537E-02
DAV:  13    -0.681836378245E+03   -0.63990E-05   -0.14962E-04 16875   0.178E-01    0.233E-02
DAV:  14    -0.681836385158E+03   -0.69124E-05   -0.54866E-05 15090   0.126E-01
   1 F= -.68183639E+03 E0= -.68182689E+03  d E =-.189956E-01
```

### The Fermi surface

Counting the electrons on the fine mesh at 300 K puts the Fermi level +16 meV from VASP's. The sheets are:

| Band | Share of the zone filled | States per eV and cell | Speed (10⁶ m/s) | Width (eV) |
| --- | --- | --- | --- | --- |
| 212 | 0.957 | 0.524 | 0.60 | 2.12 |
| 213 | 0.640 | 1.23 | 0.60 | 1.91 |
| 214 | 0.349 | 1.16 | 0.68 | 2.19 |
| 215 | 0.043 | 0.421 | 0.54 | 1.96 |
| 216 | 0.011 | 0.220 | 0.52 | 2.38 |

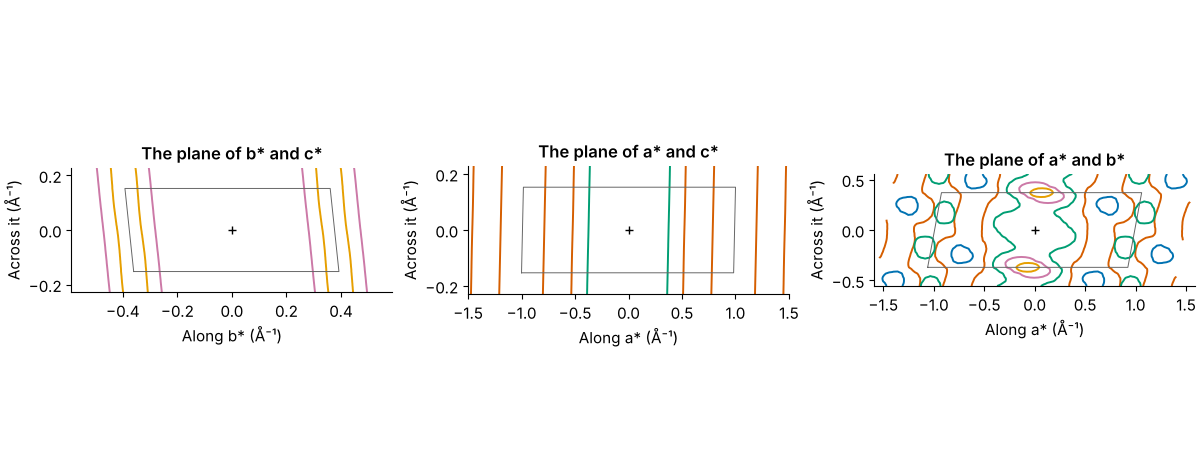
The Fermi surface of NaInAgHgO2 (F1), cut by three planes through Γ, which the cross marks. The grey outline is one cell of the reciprocal lattice, whose a*, b* and c* lie along the Cartesian directions (−0.19, −0.98, −0.06), (−0.99, 0.00, 0.10) and (0.00, 0.00, −1.00). A long, thin plane is stretched, so its two axes have different scales. Colours tell the bands apart.

### Conduction

With one time τ between collisions, σ/τ = e² ∑ vv (−∂f/∂E) over a unit volume. At 300 K, in 10¹⁹ S/(m s), it is:

```
   17.993    -0.316    -0.001
   -0.316    20.993     0.000
   -0.001     0.000     0.002
```

Each principal value gives a plasma energy ħ√(σ/τε₀). With one free path λ instead, σ/λ is the same sum with each term over its speed. In 10¹⁴ S/m² it is:

```
    2.754    -0.043     0.000
   -0.043     3.277     0.000
    0.000     0.000     0.000
```

5 bands cross the Fermi level, with 0.099 states per eV and atom and a root mean square speed of 0.62×10⁶ m/s. The unscreened plasma energies along the principal axes are 0.033, 3.0 and 3.2 eV. The product of the resistivity and the free path is 50×10⁻¹⁶ Ω m², the inverse of the mean σ/λ, which is for grains side by side.

| T (K) | Fermi level (meV) | States per eV and atom | σ/τ (S/(m s)) | σ/τ on the coarser mesh | S (μV/K) | S on the coarser mesh |
| --- | --- | --- | --- | --- | --- | --- |
| 300 | +16 | 0.0987 | 1.30×10²⁰ | 1.05×10²⁰ | −0.3 | −1.8 |
| 600 | +16 | 0.102 | 1.31×10²⁰ | 1.06×10²⁰ | −0.5 | −1.5 |
| 900 | +15 | 0.104 | 1.31×10²⁰ | 1.06×10²⁰ | −1.8 | −1.7 |

### Limits

The crystal conducts over twenty times worse along (0.00, 0.00, 1.00) than across it, so band transport hardly applies that way. Spin–orbit coupling, which is strong on Hg, may split bands and reshape the sheets. A mesh twice as coarse, on the same density, changes the mean σ/τ by 19%, and a Fourier series smooths the places where bands cross. Spin–orbit coupling is left out. The time between collisions wasn't calculated, since that needs the coupling to phonons, so no resistivity is predicted. One time for all carriers often gives a metal's Seebeck coefficient the wrong sign.
